# Infrared spectrum and reflectivity: Ta4Se3O19, polymorph S1

The nominal charges in Ta4Se3O19 are Ta +5, Se +6 and O -2.

## The lines

A vibration absorbs infrared light if it moves charge. Its dipole p is the sum over the atoms of the Born charge times the mass-weighted eigenvector over the root of the mass. The modes are from r²SCAN+rVV10 and the Born charges from HSE06, both in our DFT code. A line's strength, averaged over directions, is 974.88 |p|² in km/mol of cells, with p in e/√amu. For the strongest, at 613 cm⁻¹ (A), that is 974.88 × 6.31282 = 6154.2 km/mol, and the cell holds one formula unit.

The log of the vibrations tells of the spins.

| cm⁻¹ | µm | Symmetry | Strength (km/mol per formula unit) | Share of all (%) | Share along x, y, z (%) | Kinetic energy and motion |
| --- | --- | --- | --- | --- | --- | --- |
| 55.4 | 180.7 | A | 13.1 | 0.0 | 1 18 81 | O 53%, Ta 28%, Se 19% |
| 68.0 | 147.2 | A | 5.75 | 0.0 | 65 4 31 | O 87%; shifts O₂ groups |
| 68.8 | 145.4 | A | 19.7 | 0.1 | 28 58 14 | Ta 56%, O 23%, Se 21% |
| 80.9 | 123.7 | A | 24.9 | 0.1 | 52 21 27 | Ta 49%, O 27%, Se 24% |
| 88.2 | 113.4 | A | 56.0 | 0.2 | 1 48 51 | O 48%, Se 38% |
| 96.1 | 104.1 | A | 76.7 | 0.2 | 10 74 16 | O 35%, Se 34%, Ta 31% |
| 109.7 | 91.1 | A | 115 | 0.3 | 24 32 44 | O 59%, Ta 21%, Se 20% |
| 113.9 | 87.8 | A | 115 | 0.3 | 98 2 1 | O 47%, Ta 35%, Se 18% |
| 117.0 | 85.5 | A | 108 | 0.3 | 21 34 46 | O 68%, Ta 21% |
| 127.3 | 78.6 | A | 39.7 | 0.1 | 74 14 12 | Ta 48%, O 34%, Se 19% |
| 135.6 | 73.8 | A | 214 | 0.6 | 0 40 60 | O 59%, Ta 32% |
| 140.9 | 71.0 | A | 283 | 0.8 | 36 50 14 | O 56%, Ta 30% |
| 145.1 | 68.9 | A | 122 | 0.4 | 46 22 32 | O 58%, Ta 33% |
| 152.9 | 65.4 | A | 151 | 0.4 | 2 20 78 | O 57%, Ta 37% |
| 154.6 | 64.7 | A | 54.8 | 0.2 | 3 61 36 | O 50%, Ta 37% |
| 157.6 | 63.4 | A | 143 | 0.4 | 50 50 0 | O 70%, Se 15% |
| 164.6 | 60.8 | A | 227 | 0.7 | 67 33 0 | O 57%, Se 26%, Ta 17% |
| 167.9 | 59.5 | A | 38.0 | 0.1 | 19 68 12 | O 71%, Ta 23% |
| 174.6 | 57.3 | A | 169 | 0.5 | 59 8 34 | O 62%, Ta 22%, Se 16% |
| 180.2 | 55.5 | A | 281 | 0.8 | 1 17 82 | O 60%, Ta 32% |
| 192.8 | 51.9 | A | 346 | 1.0 | 0 24 76 | O 47%, Se 30%, Ta 24% |
| 194.1 | 51.5 | A | 64.5 | 0.2 | 80 8 12 | O 65%, Se 18%, Ta 17% |
| 201.6 | 49.6 | A | 317 | 0.9 | 7 16 77 | O 60%, Ta 28% |
| 204.5 | 48.9 | A | 215 | 0.6 | 29 38 34 | O 50%, Ta 39% |
| 212.0 | 47.2 | A | 283 | 0.8 | 90 6 5 | O 72%, Ta 20% |
| 221.2 | 45.2 | A | 216 | 0.6 | 5 93 2 | O 75%, Ta 16% |
| 222.8 | 44.9 | A | 209 | 0.6 | 23 45 32 | O 77%, Ta 17% |
| 231.3 | 43.2 | A | 213 | 0.6 | 10 57 33 | O 73% |
| 240.5 | 41.6 | A | 163 | 0.5 | 29 70 1 | O 63%, Se 29% |
| 255.4 | 39.2 | A | 433 | 1.3 | 7 83 10 | O 74% |
| 262.2 | 38.1 | A | 852 | 2.5 | 3 6 92 | O 69%, Se 17% |
| 267.7 | 37.4 | A | 955 | 2.8 | 54 17 30 | O 82% |
| 275.7 | 36.3 | A | 447 | 1.3 | 42 20 38 | O 77%, Ta 17% |
| 293.2 | 34.1 | A | 202 | 0.6 | 52 8 40 | O 83% |
| 297.0 | 33.7 | A | 197 | 0.6 | 7 2 92 | O 63%, Ta 31% |
| 298.8 | 33.5 | A | 222 | 0.6 | 45 50 5 | O 86% |
| 313.8 | 31.9 | A | 195 | 0.6 | 2 39 59 | O 73% |
| 321.6 | 31.1 | A | 141 | 0.4 | 6 35 59 | O 67%, Se 23% |
| 323.4 | 30.9 | A | 86.8 | 0.3 | 38 59 4 | O 88% |
| 331.9 | 30.1 | A | 91.0 | 0.3 | 9 3 88 | O 85% |
| 337.5 | 29.6 | A | 150 | 0.4 | 54 32 13 | O 91% |
| 346.6 | 28.9 | A | 309 | 0.9 | 44 49 7 | O 92%; bends SeO₄ groups |
| 352.7 | 28.4 | A | 514 | 1.5 | 96 4 0 | O 85% |
| 356.8 | 28.0 | A | 90.5 | 0.3 | 18 81 1 | O 86% |
| 373.1 | 26.8 | A | 51.1 | 0.1 | 78 1 21 | O 93% |
| 388.8 | 25.7 | A | 198 | 0.6 | 58 1 41 | O 84% |
| 398.8 | 25.1 | A | 437 | 1.3 | 6 62 32 | O 79%, Ta 16% |
| 409.0 | 24.4 | A | 235 | 0.7 | 15 2 83 | O 87% |
| 416.7 | 24.0 | A | 575 | 1.7 | 49 44 7 | O 84% |
| 428.8 | 23.3 | A | 568 | 1.6 | 3 90 7 | O 83% |
| 429.9 | 23.3 | A | 101 | 0.3 | 34 39 27 | O 87%; bends SeO₃ groups |
| 446.3 | 22.4 | A | 378 | 1.1 | 73 15 11 | O 77%, Se 18% |
| 465.8 | 21.5 | A | 150 | 0.4 | 67 2 31 | O 85%; bends SeO₃ groups |
| 468.2 | 21.4 | A | 108 | 0.3 | 10 38 52 | O 80%, Se 17%; bends SeO₄ groups |
| 483.1 | 20.7 | A | 20.4 | 0.1 | 6 23 71 | O 85%; bends SeO₃ groups |
| 490.8 | 20.4 | A | 119 | 0.3 | 25 63 12 | O 88% |
| 492.8 | 20.3 | A | 497 | 1.4 | 26 57 17 | O 89%; bends SeO₄ groups |
| 549.4 | 18.2 | A | 3183 | 9.2 | 32 68 0 | O 98%; stretches Ta–O |
| 609.8 | 16.4 | A | 798 | 2.3 | 0 88 12 | O 96%; stretches Ta–O |
| 613.5 | 16.3 | A | 6154 | 17.8 | 0 2 98 | O 95%; stretches Ta–O |
| 639.0 | 15.6 | A | 4913 | 14.2 | 53 47 0 | O 96%; stretches Ta–O |
| 664.9 | 15.0 | A | 2378 | 6.9 | 56 42 3 | O 92%; stretches Se–O out of phase |
| 690.4 | 14.5 | A | 412 | 1.2 | 80 20 0 | O 87%; stretches Se–O out of phase |
| 717.1 | 13.9 | A | 222 | 0.6 | 53 43 4 | O 88%; stretches Se–O out of phase |
| 738.7 | 13.5 | A | 1399 | 4.1 | 8 3 89 | O 86%; stretches Se–O out of phase |
| 819.6 | 12.2 | A | 493 | 1.4 | 20 42 38 | O 86%; stretches Se–O out of phase |
| 838.0 | 11.9 | A | 830 | 2.4 | 58 26 17 | O 83%, Se 17%; stretches Se–O out of phase |
| 857.8 | 11.7 | A | 216 | 0.6 | 13 57 30 | O 88%; stretches Se–O |
| 878.1 | 11.4 | A | 82.6 | 0.2 | 13 24 63 | O 93%; stretches Se–O symmetrically |
| 901.5 | 11.1 | A | 295 | 0.9 | 2 76 22 | O 97%; stretches Se–O |
| 914.2 | 10.9 | A | 122 | 0.4 | 72 6 22 | O 93%; stretches Se–O symmetrically |
| 973.5 | 10.3 | A | 89.4 | 0.3 | 71 26 3 | O 94%; stretches Ta–O |
| 977.5 | 10.2 | A | 88.7 | 0.3 | 81 3 17 | O 96%; stretches Ta–O |
| 993.6 | 10.1 | A | 224 | 0.6 | 6 19 75 | O 91%; stretches Se–O out of phase |
| 1589.0 | 6.3 | A | 1.84 | 0.0 | 85 1 13 | O 100%; stretches O–O |

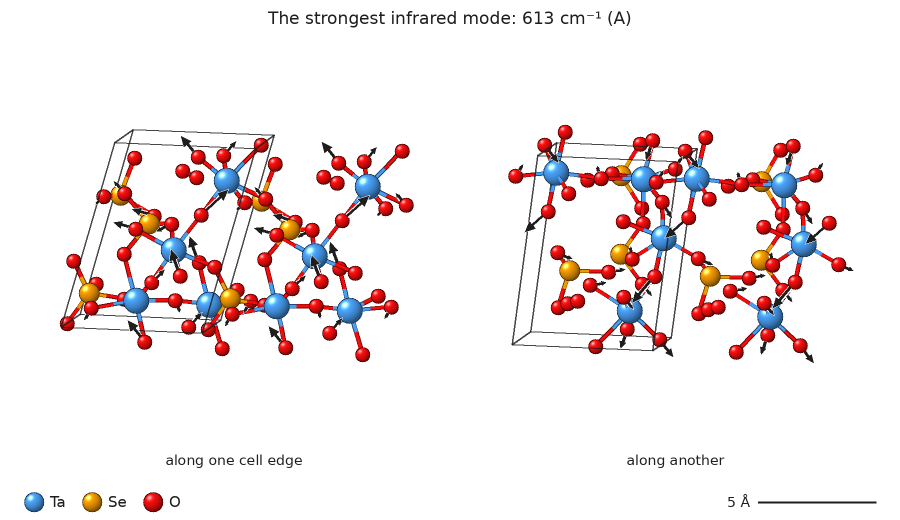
The strongest infrared mode of polymorph S1 of Ta4Se3O19, at 613 cm⁻¹ (A). Its kinetic energy and motion: O 95%; stretches Ta–O. The arrows give the atoms' displacements, much enlarged and seen along two edges of the cell. Those under 15% of the largest are left out.

## The spectrum

A line's oscillator tensor is S(αβ) = 4π(e²/4πε₀) p(α) p(β)/V, with e²/4πε₀ = 14.400 eV Å and V = 354.75 Å³, times 521.47² to put it in cm⁻². With ε∞, from the permittivity's run, in the last row:

| cm⁻¹ | S xx | yy | zz | yz | xz | xy |
| --- | --- | --- | --- | --- | --- | --- |
| 55.4 | 20 | 328 | 1515 | -705 | -173 | 81 |
| 68.0 | 532 | 33 | 252 | -92 | -366 | 133 |
| 68.8 | 776 | 1624 | 403 | -809 | 560 | -1123 |
| 80.9 | 1855 | 743 | 950 | -840 | 1328 | -1174 |
| 88.2 | 85 | 3795 | 4086 | -3938 | -588 | 567 |
| 96.1 | 1070 | 8123 | 1722 | 3740 | 1357 | 2948 |
| 109.7 | 4006 | 5178 | 7185 | 6099 | -5365 | -4555 |
| 113.9 | 15955 | 270 | 122 | -182 | 1396 | -2077 |
| 117.0 | 3190 | 5134 | 6974 | 5983 | 4717 | 4047 |
| 127.3 | 4191 | 783 | 679 | -729 | 1687 | -1811 |
| 135.6 | 36 | 12186 | 18238 | 14908 | 812 | 663 |
| 140.9 | 14412 | 20220 | 5640 | 10678 | -9015 | -17071 |
| 145.1 | 7936 | 3792 | 5632 | -4622 | 6686 | -5486 |
| 152.9 | 435 | 4252 | 16856 | 8466 | 2707 | 1360 |
| 154.6 | 228 | 4784 | 2790 | -3654 | -798 | 1045 |
| 157.6 | 10151 | 10207 | 1 | -95 | -95 | 10179 |
| 164.6 | 21552 | 10750 | 1 | 93 | 132 | 15221 |
| 167.9 | 1036 | 3702 | 667 | -1572 | -831 | 1958 |
| 174.6 | 14112 | 1861 | 8135 | -3890 | -10714 | 5124 |
| 180.2 | 376 | 6721 | 32888 | -14867 | 3517 | -1590 |
| 192.8 | 204 | 11707 | 37358 | -20913 | 2758 | -1544 |
| 194.1 | 7311 | 775 | 1095 | 921 | -2830 | -2380 |
| 201.6 | 3025 | 7345 | 34784 | -15984 | -10257 | 4713 |
| 204.5 | 8810 | 11504 | 10300 | -10885 | -9526 | 10067 |
| 212.0 | 36003 | 2281 | 1923 | 2094 | -8320 | -9062 |
| 221.2 | 1526 | 28647 | 554 | -3983 | 919 | -6612 |
| 222.8 | 6780 | 13327 | 9665 | -11349 | 8095 | -9506 |
| 231.3 | 3077 | 17213 | 10021 | 13134 | 5553 | 7278 |
| 240.5 | 6720 | 16145 | 316 | -2259 | 1457 | -10416 |
| 255.4 | 4027 | 51264 | 6305 | -17978 | -5039 | 14369 |
| 262.2 | 3127 | 6741 | 111338 | -27396 | 18659 | -4591 |
| 267.7 | 72967 | 22686 | 40219 | -30206 | -54172 | 40685 |
| 275.7 | 26408 | 13002 | 24128 | -17712 | 25242 | -18530 |
| 293.2 | 15077 | 2307 | 11403 | -5129 | -13112 | 5898 |
| 297.0 | 1903 | 443 | 25649 | -3370 | -6987 | 918 |
| 298.8 | 14130 | 15873 | 1542 | -4948 | 4668 | -14976 |
| 313.8 | 487 | 10873 | 16428 | 13365 | 2829 | 2301 |
| 321.6 | 1204 | 7067 | 11777 | -9123 | 3765 | -2917 |
| 323.4 | 4638 | 7240 | 468 | -1841 | 1474 | -5795 |
| 331.9 | 1121 | 413 | 11417 | 2172 | 3577 | 681 |
| 337.5 | 11545 | 6912 | 2822 | -4417 | -5708 | 8933 |
| 346.6 | 19307 | 21611 | 2996 | -8047 | -7605 | 20427 |
| 352.7 | 70028 | 3031 | 91 | -525 | -2526 | 14569 |
| 356.8 | 2354 | 10439 | 88 | -959 | 455 | -4957 |
| 373.1 | 5663 | 75 | 1530 | -338 | 2944 | -650 |
| 388.8 | 16311 | 418 | 11423 | -2185 | 13650 | -2611 |
| 398.8 | 3478 | 38780 | 19979 | 27835 | -8336 | -11614 |
| 409.0 | 5083 | 674 | 27666 | -4318 | 11858 | -1851 |
| 416.7 | 40308 | 35766 | 5740 | -14328 | 15210 | -37969 |
| 428.8 | 2175 | 72572 | 6021 | 20903 | 3619 | 12564 |
| 429.9 | 4926 | 5562 | 3847 | 4626 | 4353 | 5234 |
| 446.3 | 39413 | 8194 | 6143 | 7095 | 15560 | 17971 |
| 465.8 | 14220 | 512 | 6571 | -1835 | -9667 | 2699 |
| 468.2 | 1504 | 5850 | 7996 | 6839 | -3468 | -2966 |
| 483.1 | 181 | 672 | 2047 | -1173 | 609 | -349 |
| 490.8 | 4169 | 10666 | 2111 | -4745 | 2966 | -6669 |
| 492.8 | 18224 | 40592 | 11867 | 21948 | -14706 | -27198 |
| 549.4 | 145117 | 307035 | 693 | 14583 | -10026 | -211083 |
| 609.8 | 73 | 100147 | 13347 | 36560 | -986 | -2701 |
| 613.5 | 2964 | 14217 | 858464 | -110475 | -50442 | 6491 |
| 639.0 | 368254 | 328351 | 2383 | 27973 | 29624 | 347731 |
| 664.9 | 188715 | 140529 | 9156 | -35870 | 41567 | -162849 |
| 690.4 | 46848 | 11773 | 18 | -457 | 912 | -23485 |
| 717.1 | 16809 | 13556 | 1227 | 4079 | 4542 | 15095 |
| 738.7 | 16203 | 5530 | 177392 | 31321 | -53612 | -9466 |
| 819.6 | 14353 | 29274 | 26454 | -27829 | 19486 | -20498 |
| 838.0 | 68301 | 30213 | 19553 | -24306 | -36545 | 45426 |
| 857.8 | 3992 | 17560 | 9229 | 12731 | 6070 | 8373 |
| 878.1 | 1479 | 2814 | 7460 | 4582 | -3322 | -2040 |
| 901.5 | 898 | 31930 | 9127 | 17071 | -2863 | -5354 |
| 914.2 | 12538 | 1018 | 3863 | 1983 | 6960 | 3572 |
| 973.5 | 9036 | 3292 | 390 | -1132 | 1876 | -5454 |
| 977.5 | 10180 | 344 | 2090 | 848 | 4613 | 1871 |
| 993.6 | 1930 | 6128 | 23752 | 12065 | -6771 | -3439 |
| 1589.0 | 224 | 3 | 35 | -10 | -89 | 26 |
| ε∞ | 3.698 | 3.776 | 3.873 | -0.131 | -0.080 | 0.065 |

Each line is a damped oscillator, which adds S/(ω₀² − ω² − iγω) to ε∞. A harmonic calculation gives no γ, so for drawing and tabulating the curves it is set to 3 cm⁻¹ plus 2% of ω₀, which is a setting and not a result. The peaks' heights rest on that, and their areas don't. With the complex index N = √ε, the reflectivity at normal incidence is |(N − 1)/(N + 1)|² and the absorption coefficient is 4πω Im N, with ω in cm⁻¹. Where a line is strong enough for its longitudinal frequency to lie well above it compared with the damping, the real part of the permittivity along its polarisation is negative over much of the range between the two, so light of that polarisation is strongly reflected there (a reststrahlen band), with a peak reflectivity that depends on the assumed damping. The permittivity has off-diagonal entries, which mix the polarisations, so these curves from its diagonal are approximate.

| cm⁻¹ | ε xx (real, imaginary) | ε yy (real, imaginary) | ε zz (real, imaginary) | Reflectivity along x, y, z (%) | Mean absorption (cm⁻¹) |
| --- | --- | --- | --- | --- | --- |
| 20 | 16.84, 0.06 | 18.61, 0.07 | 19.98, 0.08 | 37.0 38.9 40.2 | 2.08 |
| 40 | 17.53, 0.15 | 19.54, 0.20 | 21.15, 0.27 | 37.7 39.8 41.3 | 11.7 |
| 60 | 19.47, 0.56 | 21.26, 0.89 | 19.63, 1.53 | 39.8 41.4 40.0 | 83.6 |
| 80 | 20.82, 5.05 | 24.33, 3.41 | 25.02, 3.62 | 41.9 44.2 44.8 | 421 |
| 100 | 23.69, 2.63 | 13.85, 6.48 | 22.79, 3.06 | 43.6 36.2 43.0 | 602 |
| 120 | 8.10, 8.42 | 16.34, 6.03 | 17.34, 7.39 | 33.7 38.3 40.0 | 1478 |
| 140 | 23.82, 20.23 | 20.26, 29.98 | 16.87, 16.86 | 50.9 55.6 46.7 | 3881 |
| 160 | 16.02, 15.36 | 7.67, 14.01 | 12.57, 6.21 | 45.3 42.3 34.6 | 3115 |
| 180 | 3.57, 5.99 | 11.07, 8.71 | 20.70, 33.08 | 26.9 36.0 57.1 | 4191 |
| 200 | 15.81, 8.52 | 16.16, 11.07 | 10.57, 30.67 | 39.5 41.8 56.6 | 4735 |
| 220 | 2.65, 8.88 | 20.32, 24.10 | 8.29, 7.66 | 35.6 52.3 32.5 | 4987 |
| 240 | 9.50, 5.90 | 7.59, 13.57 | 13.49, 4.61 | 30.9 41.7 34.4 | 3550 |
| 260 | 21.97, 11.04 | -2.15, 16.97 | 35.22, 47.03 | 45.2 53.6 62.7 | 8362 |
| 280 | -6.23, 10.35 | -2.75, 5.62 | -12.58, 11.18 | 58.5 46.6 71.9 | 10537 |
| 300 | -1.59, 8.67 | 2.57, 7.52 | -7.54, 10.77 | 44.2 32.2 61.7 | 8969 |
| 320 | 6.49, 3.35 | 5.15, 6.30 | -1.92, 7.43 | 22.5 27.9 43.8 | 5430 |
| 340 | 11.27, 8.39 | 7.04, 5.35 | -1.59, 3.05 | 35.8 27.2 39.6 | 5288 |
| 360 | -6.19, 8.41 | 2.85, 3.97 | 2.49, 1.12 | 59.4 19.9 7.2 | 6390 |
| 380 | 2.84, 3.08 | 8.69, 1.79 | 6.36, 1.97 | 16.1 25.0 20.0 | 2402 |
| 400 | 4.50, 3.45 | 8.70, 10.35 | 5.50, 7.13 | 19.3 37.1 30.0 | 6099 |
| 420 | 0.94, 7.91 | 8.51, 11.43 | 1.88, 3.49 | 36.0 38.7 18.5 | 8074 |
| 440 | 5.79, 4.92 | -0.56, 5.17 | 4.17, 1.82 | 24.9 34.1 14.1 | 5684 |
| 460 | 2.90, 3.30 | 4.98, 2.14 | 6.34, 1.95 | 17.1 16.9 19.9 | 3306 |
| 480 | 4.45, 1.97 | 9.19, 3.02 | 6.47, 1.74 | 15.2 26.9 20.0 | 2587 |
| 500 | 3.99, 2.34 | 5.17, 4.65 | 6.40, 1.64 | 15.1 23.5 19.7 | 3829 |
| 520 | 7.93, 1.61 | 12.21, 3.01 | 9.07, 0.90 | 23.2 31.7 25.3 | 1875 |
| 540 | 14.28, 7.26 | 24.46, 14.94 | 11.83, 1.20 | 37.2 48.4 30.3 | 5780 |
| 560 | -1.90, 6.34 | -10.99, 12.95 | 15.72, 2.03 | 42.5 67.7 35.9 | 14215 |
| 580 | 4.67, 1.88 | 1.59, 3.54 | 23.36, 4.77 | 15.6 19.2 43.8 | 4830 |
| 600 | 9.48, 2.27 | 10.65, 6.81 | 43.62, 23.10 | 26.8 33.3 57.4 | 7682 |
| 620 | 17.04, 6.45 | 6.57, 10.40 | -42.04, 53.28 | 39.2 36.8 81.1 | 25641 |
| 640 | 2.47, 37.94 | -3.41, 34.39 | -20.30, 7.54 | 62.5 63.7 86.5 | 35264 |
| 660 | -1.47, 17.88 | -6.10, 14.23 | -9.94, 3.30 | 53.5 58.4 83.5 | 26527 |
| 680 | -9.67, 7.01 | -11.10, 4.85 | -5.66, 1.76 | 71.7 80.4 80.9 | 25920 |
| 700 | -7.43, 3.68 | -6.66, 2.12 | -1.98, 1.51 | 75.3 81.6 55.0 | 20259 |
| 720 | -4.52, 2.56 | -4.55, 1.91 | 1.98, 3.14 | 68.4 74.2 16.5 | 16019 |
| 740 | -3.21, 2.02 | -3.11, 1.10 | -4.08, 13.62 | 63.3 74.9 54.3 | 20725 |
| 760 | -1.94, 0.71 | -1.82, 0.55 | -5.84, 2.34 | 71.9 75.8 76.9 | 16695 |
| 780 | -0.60, 0.53 | -0.66, 0.48 | -2.96, 0.96 | 48.1 52.8 76.4 | 11233 |
| 800 | 0.63, 0.70 | 0.53, 0.75 | -1.15, 0.89 | 4.6 6.0 51.9 | 6630 |
| 820 | 1.55, 2.08 | 0.68, 2.54 | -0.72, 2.30 | 11.0 17.0 29.9 | 10165 |
| 840 | -0.84, 4.34 | -0.40, 2.53 | -1.21, 1.84 | 33.9 26.3 39.0 | 14587 |
| 860 | -1.13, 1.13 | -0.57, 1.63 | -0.87, 1.11 | 45.7 28.4 39.6 | 11908 |
| 880 | -0.16, 0.53 | 0.14, 0.90 | -0.40, 0.85 | 27.1 13.6 30.3 | 7506 |
| 900 | 0.56, 0.52 | 0.28, 1.92 | 0.00, 0.83 | 4.1 16.4 17.2 | 7069 |
| 920 | 0.40, 0.69 | -0.27, 0.61 | 0.05, 0.46 | 7.4 30.4 18.0 | 6117 |
| 940 | 0.85, 0.29 | 0.37, 0.26 | 0.56, 0.24 | 0.8 6.3 2.6 | 2050 |
| 960 | 1.35, 0.44 | 0.81, 0.24 | 1.02, 0.27 | 1.4 0.7 0.4 | 1805 |
| 980 | 0.92, 0.87 | 1.00, 0.34 | 1.40, 0.63 | 4.1 0.7 2.3 | 3489 |
| 1000 | 0.98, 0.29 | 0.98, 0.31 | 0.64, 0.89 | 0.5 0.6 5.9 | 3279 |
| 1020 | 1.27, 0.13 | 1.20, 0.12 | 0.90, 0.24 | 0.4 0.3 0.4 | 1008 |
| 1040 | 1.49, 0.08 | 1.41, 0.08 | 1.21, 0.12 | 1.0 0.8 0.3 | 532 |
| 1060 | 1.65, 0.06 | 1.57, 0.06 | 1.43, 0.08 | 1.6 1.3 0.8 | 373 |
| 1080 | 1.79, 0.05 | 1.71, 0.05 | 1.60, 0.07 | 2.1 1.8 1.4 | 292 |
| 1100 | 1.90, 0.04 | 1.83, 0.04 | 1.74, 0.05 | 2.5 2.2 1.9 | 243 |
| 1120 | 2.00, 0.04 | 1.93, 0.04 | 1.86, 0.05 | 3.0 2.7 2.4 | 208 |
| 1140 | 2.09, 0.03 | 2.03, 0.03 | 1.97, 0.04 | 3.3 3.1 2.8 | 183 |
| 1160 | 2.18, 0.03 | 2.11, 0.03 | 2.07, 0.04 | 3.7 3.4 3.2 | 163 |
| 1180 | 2.25, 0.03 | 2.19, 0.03 | 2.16, 0.03 | 4.0 3.8 3.6 | 147 |
| 1200 | 2.32, 0.02 | 2.26, 0.03 | 2.24, 0.03 | 4.3 4.1 3.9 | 134 |
| 1220 | 2.38, 0.02 | 2.33, 0.02 | 2.31, 0.03 | 4.6 4.3 4.3 | 123 |
| 1240 | 2.44, 0.02 | 2.39, 0.02 | 2.38, 0.02 | 4.8 4.6 4.5 | 113 |
| 1260 | 2.49, 0.02 | 2.45, 0.02 | 2.44, 0.02 | 5.0 4.9 4.8 | 105 |
| 1280 | 2.54, 0.02 | 2.50, 0.02 | 2.50, 0.02 | 5.2 5.1 5.1 | 97.7 |
| 1300 | 2.59, 0.02 | 2.55, 0.02 | 2.55, 0.02 | 5.4 5.3 5.3 | 91.3 |
| 1320 | 2.63, 0.02 | 2.60, 0.02 | 2.61, 0.02 | 5.6 5.5 5.5 | 85.6 |
| 1340 | 2.67, 0.01 | 2.64, 0.02 | 2.65, 0.02 | 5.8 5.7 5.7 | 80.6 |
| 1360 | 2.71, 0.01 | 2.68, 0.01 | 2.70, 0.02 | 6.0 5.9 5.9 | 76.0 |
| 1380 | 2.74, 0.01 | 2.72, 0.01 | 2.74, 0.01 | 6.1 6.0 6.1 | 71.9 |
| 1400 | 2.78, 0.01 | 2.76, 0.01 | 2.78, 0.01 | 6.3 6.2 6.3 | 68.1 |
| 1420 | 2.81, 0.01 | 2.79, 0.01 | 2.82, 0.01 | 6.4 6.3 6.4 | 64.7 |
| 1440 | 2.84, 0.01 | 2.83, 0.01 | 2.85, 0.01 | 6.5 6.5 6.6 | 61.6 |
| 1460 | 2.87, 0.01 | 2.86, 0.01 | 2.89, 0.01 | 6.6 6.6 6.7 | 58.7 |
| 1480 | 2.89, 0.01 | 2.89, 0.01 | 2.92, 0.01 | 6.7 6.7 6.8 | 56.1 |
| 1500 | 2.92, 0.01 | 2.92, 0.01 | 2.95, 0.01 | 6.8 6.8 7.0 | 53.8 |
| 1520 | 2.94, 0.01 | 2.94, 0.01 | 2.98, 0.01 | 7.0 6.9 7.1 | 51.7 |
| 1540 | 2.97, 0.01 | 2.97, 0.01 | 3.00, 0.01 | 7.0 7.0 7.2 | 50.0 |
| 1560 | 2.99, 0.01 | 2.99, 0.01 | 3.03, 0.01 | 7.1 7.1 7.3 | 49.4 |
| 1580 | 3.01, 0.01 | 3.01, 0.01 | 3.06, 0.01 | 7.2 7.2 7.4 | 52.3 |
| 1600 | 3.03, 0.01 | 3.04, 0.01 | 3.08, 0.01 | 7.3 7.3 7.5 | 49.9 |
| 1620 | 3.05, 0.01 | 3.06, 0.01 | 3.10, 0.01 | 7.4 7.4 7.6 | 44.0 |
| 1640 | 3.07, 0.01 | 3.08, 0.01 | 3.12, 0.01 | 7.4 7.5 7.7 | 41.2 |
| 1660 | 3.08, 0.01 | 3.10, 0.01 | 3.14, 0.01 | 7.5 7.6 7.8 | 39.4 |
| 1680 | 3.10, 0.01 | 3.11, 0.01 | 3.16, 0.01 | 7.6 7.7 7.9 | 37.8 |
| 1700 | 3.12, 0.01 | 3.13, 0.01 | 3.18, 0.01 | 7.7 7.7 7.9 | 36.4 |
| 1720 | 3.13, 0.01 | 3.15, 0.01 | 3.20, 0.01 | 7.7 7.8 8.0 | 35.2 |
| 1740 | 3.15, 0.01 | 3.16, 0.01 | 3.22, 0.01 | 7.8 7.9 8.1 | 34.0 |
| 1760 | 3.16, 0.00 | 3.18, 0.01 | 3.23, 0.01 | 7.8 7.9 8.1 | 32.9 |
| 1780 | 3.17, 0.00 | 3.19, 0.01 | 3.25, 0.01 | 7.9 8.0 8.2 | 31.8 |
| 1800 | 3.19, 0.00 | 3.21, 0.00 | 3.27, 0.01 | 7.9 8.0 8.3 | 30.8 |
| 1820 | 3.20, 0.00 | 3.22, 0.00 | 3.28, 0.01 | 8.0 8.1 8.3 | 29.9 |
| 1840 | 3.21, 0.00 | 3.24, 0.00 | 3.30, 0.00 | 8.0 8.1 8.4 | 29.0 |

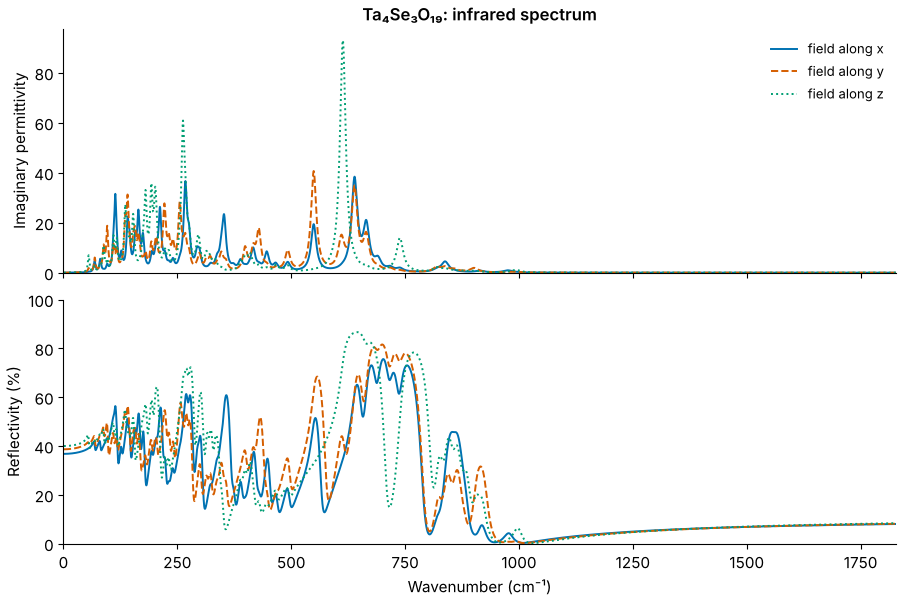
The imaginary permittivity (top) and the reflectivity at normal incidence (bottom) of polymorph S1 of Ta4Se3O19, for light polarised along each Cartesian axis. Each line has an assumed width of 3 cm⁻¹ plus 2% of its frequency.

Without damping, the widest bands of negative permittivity are 739–789 cm⁻¹ along x; 739–790 cm⁻¹ along y; 739–807 cm⁻¹ along z.

## Error bars

The whole strength is 34506 ± 6 km/mol per formula unit. Worked out again, it changes by 5.3 with the field's response from the other k-mesh.

The error bars are numerical, and rounded up. They leave out the functional's own error, which is usually the larger, and all effects of temperature.

## Limits

Widths are assumed. Overtones, combinations, free carriers and the shifts that a powder's grains cause are left out.
